# Local structure and the atoms' vibrations: MnSnOF6, polymorph S3

The nominal charges in MnSnOF6 are Mn +4, Sn +4, O -2 and F -1.

The phonons here are calculated in the learned interatomic potential that was used for the structure search.

Total scattering and X-ray absorption fine structure see distances between atoms, blurred by vibration. Neighbours tend to move together, so the blur is less than their separate motions would give. For two atoms joined by the unit vector d, the mean square relative displacement is σ² = d·U₁·d + d·U₂·d − 2⟨(d·u₁)(d·u₂)⟩, where U is an atom's own mean square displacement and the last term is summed over all the phonons with their phases.

## Polymorph S3

The phonons are the learned potential's, from a supercell of 3384 atoms and a mesh of 12×12×6 wave vectors. Distances are those of its static structure, with no thermal expansion.

### Near contacts

Each row is a set of contacts that symmetry makes equal, in the first shell of its two elements. Two elements are listed if their shortest distance is within 1.25 times the larger of their nearest-neighbour distances. A shell ends at the widest gap in their distances that begins within 1.35 times the shortest. σ² is in Å². The last column is the share of the two atoms' separate motion at 300 K that their moving together removes.

| Pair | Length (Å) | In the primitive cell | σ² at 20 K | σ² at 100 K | σ² at 200 K | σ² at 300 K | σ² at 450 K | σ² at 600 K | Correlation |
| --- | --- | --- | --- | --- | --- | --- | --- | --- | --- |
| O–O | 1.205 | 1 | 0.0013 | 0.0013 | 0.0013 | 0.0013 | 0.0013 | 0.0014 | 98% |
| Mn–F | 2.110 | 1 | 0.0032 | 0.0035 | 0.0045 | 0.0058 | 0.0080 | 0.0103 | 61% |
| Mn–F | 2.113 | 2 | 0.0032 | 0.0035 | 0.0046 | 0.0059 | 0.0082 | 0.0106 | 61% |
| Mn–F | 2.115 | 2 | 0.0032 | 0.0036 | 0.0046 | 0.0060 | 0.0083 | 0.0107 | 60% |
| Mn–F | 2.118 | 2 | 0.0032 | 0.0036 | 0.0047 | 0.0061 | 0.0085 | 0.0109 | 59% |
| Mn–F | 2.120 | 1 | 0.0034 | 0.0037 | 0.0048 | 0.0063 | 0.0087 | 0.0113 | 62% |
| Mn–F | 2.121 | 1 | 0.0033 | 0.0036 | 0.0047 | 0.0061 | 0.0085 | 0.0110 | 59% |
| Mn–F | 2.122 | 2 | 0.0033 | 0.0037 | 0.0049 | 0.0064 | 0.0088 | 0.0114 | 60% |
| Mn–F | 2.129 | 1 | 0.0033 | 0.0037 | 0.0048 | 0.0063 | 0.0087 | 0.0113 | 57% |
| Sn–F | 1.953 | 2 | 0.0018 | 0.0019 | 0.0020 | 0.0022 | 0.0027 | 0.0034 | 83% |
| Sn–F | 1.953 | 2 | 0.0018 | 0.0019 | 0.0020 | 0.0022 | 0.0027 | 0.0034 | 83% |
| Sn–F | 1.954 | 2 | 0.0019 | 0.0019 | 0.0020 | 0.0022 | 0.0028 | 0.0034 | 85% |
| Sn–F | 1.955 | 2 | 0.0019 | 0.0019 | 0.0020 | 0.0022 | 0.0028 | 0.0034 | 84% |
| Sn–F | 1.955 | 1 | 0.0019 | 0.0019 | 0.0020 | 0.0022 | 0.0028 | 0.0034 | 82% |
| Sn–F | 1.956 | 1 | 0.0019 | 0.0019 | 0.0020 | 0.0022 | 0.0028 | 0.0034 | 84% |
| Sn–F | 1.956 | 1 | 0.0019 | 0.0019 | 0.0020 | 0.0022 | 0.0028 | 0.0034 | 84% |
| Sn–F | 1.958 | 1 | 0.0019 | 0.0019 | 0.0020 | 0.0023 | 0.0028 | 0.0035 | 81% |

Where a shell is narrow, a measurement sees its thermal σ² and the static variance of its lengths added together. By kind, and split at any gap of over 0.2 Å, these are:

| Pair | Contacts in the primitive cell | Mean length (Å) | Static variance (Å²) | Thermal σ² at 20 K (Å²) | At 300 K | Range of lengths (Å) | Range of σ² at 300 K |
| --- | --- | --- | --- | --- | --- | --- | --- |
| O–O | 1 | 1.205 | 0.0000 | 0.0013 | 0.0013 | 1.205 to 1.205 | 0.0013 to 0.0013 |
| Mn–F | 12 | 2.118 | 0.0000 | 0.0033 | 0.0061 | 2.110 to 2.129 | 0.0058 to 0.0064 |
| Sn–F | 12 | 1.955 | 0.0000 | 0.0019 | 0.0022 | 1.953 to 1.958 | 0.0022 to 0.0023 |

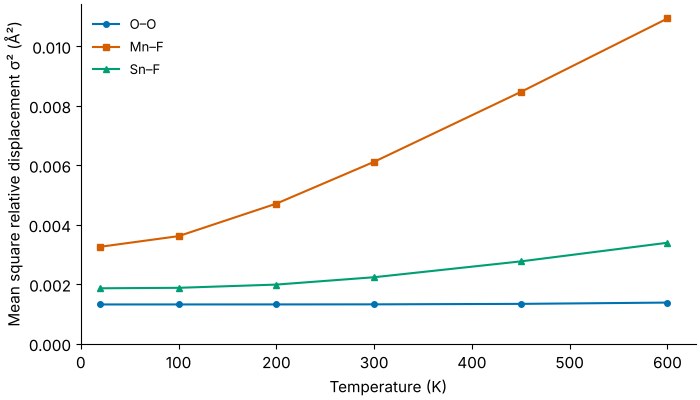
The mean σ² of each kind of near contact in S3. A stiff bond has a small value that rises slowly.

### Pair distribution

Every pair within 13.5 Å adds a Gaussian of variance σ² at its distance. With ρᵢⱼ(r) the pairs of two elements per Å and per atom, each counted from both of its atoms, ρ the atoms per Å³ and w an element's weight, G(r) = Σ wᵢ·wⱼ·ρᵢⱼ(r)/(⟨w⟩²·r) − 4πr·ρ. Here ρ = 1/14.226. For X-rays w is taken as the atomic number, and for neutrons it is the natural element's scattering length in pymatgen's table. That length is negative for Mn, whose pairs with the other elements give negative peaks. At 300 K, in 1/Å²:

| r (Å) | X-rays | neutrons |
| --- | --- | --- |
| 1.20 | −0.78 | 0.48 |
| 1.30 | −1.14 | −1.10 |
| 1.40 | −1.24 | −1.24 |
| 1.50 | −1.32 | −1.32 |
| 1.60 | −1.41 | −1.41 |
| 1.70 | −1.50 | −1.50 |
| 1.80 | −1.53 | −1.54 |
| 1.90 | 4.28 | 3.10 |
| 2.00 | 6.20 | 2.87 |
| 2.10 | 1.30 | −4.80 |
| 2.20 | −0.21 | −3.64 |
| 2.30 | −1.82 | −2.17 |
| 2.40 | −2.05 | −1.86 |
| 2.50 | −1.91 | −1.00 |
| 2.60 | −1.30 | 1.74 |
| 2.70 | −0.35 | 5.84 |
| 2.80 | −0.13 | 6.91 |
| 2.90 | −0.88 | 3.91 |
| 3.00 | −1.65 | 0.95 |
| 3.10 | −2.05 | −0.53 |
| 3.20 | −2.24 | −1.28 |
| 3.30 | −2.26 | −1.73 |
| 3.40 | −2.09 | −1.85 |
| 3.50 | −1.83 | −1.64 |
| 3.60 | −1.69 | −1.24 |
| 3.70 | −1.64 | −0.72 |
| 3.80 | −0.86 | 0.23 |
| 3.90 | 3.35 | 1.06 |
| 4.00 | 8.22 | −1.35 |
| 4.10 | 4.53 | −1.98 |
| 4.20 | 0.74 | −1.68 |
| 4.30 | 0.20 | −1.51 |
| 4.40 | 0.20 | −1.18 |
| 4.50 | 0.25 | −0.79 |
| 4.60 | 0.26 | −0.47 |
| 4.70 | 0.57 | −0.05 |
| 4.80 | 0.87 | 0.56 |
| 4.90 | −0.92 | 0.68 |
| 5.00 | −2.82 | 0.26 |
| 5.10 | −3.39 | −0.17 |
| 5.20 | −3.37 | −0.19 |
| 5.30 | −2.50 | 0.55 |
| 5.40 | 0.59 | 2.19 |
| 5.50 | 4.80 | 3.88 |
| 5.60 | 5.23 | 3.95 |
| 5.70 | 2.80 | 2.51 |
| 5.80 | 1.44 | 0.80 |
| 5.90 | 0.80 | −0.73 |
| 6.00 | −0.37 | −1.33 |
| 6.10 | −1.63 | −1.07 |
| 6.20 | −2.23 | −0.79 |
| 6.30 | −2.41 | −0.61 |
| 6.40 | −2.51 | −0.57 |
| 6.50 | −2.64 | −0.75 |
| 6.60 | −2.31 | −1.20 |
| 6.70 | −0.79 | −1.83 |
| 6.80 | 1.26 | −2.18 |
| 6.90 | 1.62 | −1.78 |
| 7.00 | 0.55 | −0.62 |
| 7.10 | 0.70 | 0.90 |
| 7.20 | 2.83 | 2.39 |
| 7.30 | 5.32 | 3.47 |
| 7.40 | 4.53 | 3.54 |
| 7.50 | 0.10 | 2.30 |
| 7.60 | −2.48 | 0.66 |
| 7.70 | −2.44 | −0.98 |
| 7.80 | −0.79 | −2.25 |
| 7.90 | 0.98 | −2.48 |
| 8.00 | 0.80 | −1.60 |

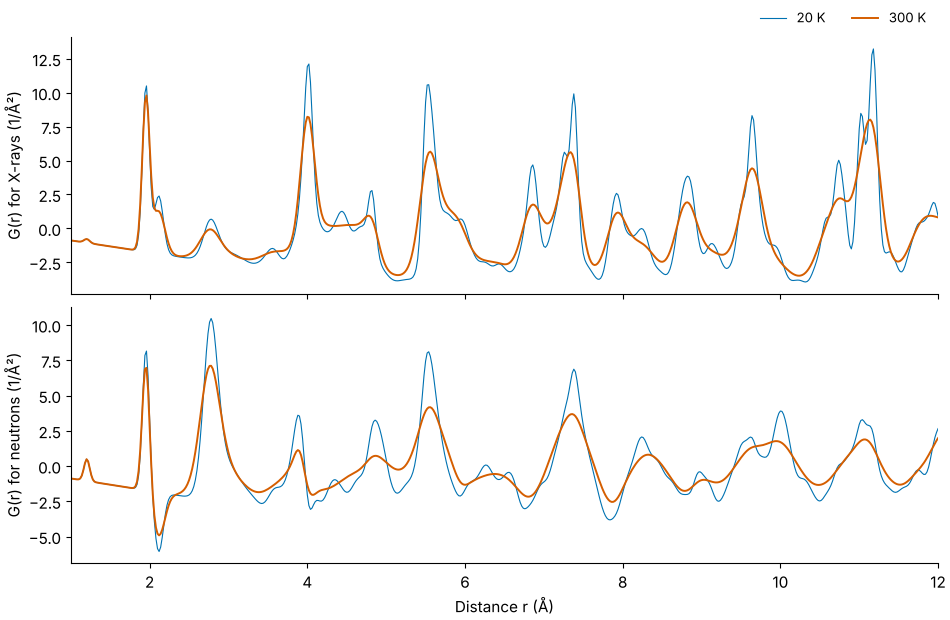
The reduced pair distribution function of S3 at 20 and 300 K, weighted for X-rays and for neutrons. The peaks' widths come from harmonic vibration alone, with no instrument's blur.

### Kinetic energies and isotopes

An atom's kinetic energy K is half of its share of every mode's energy, and its mean force constant is its mass times its mean square angular frequency. K exceeds the classical 3kT/2 by an amount that, when hot, goes as the force constant over the mass, so among one element's sites the stiffest draws the heavy isotopes most. Modes too soft to count elsewhere are given their classical energy here. For a nominal isotope one unit heavier than the element's mean mass m, whether or not it has one, ln β = (K/kT − 3/2)/(m + 1), to first order in the mass. For the first site below at 300 K that is (57.968/25.852 − 1.5)/(16.00 + 1) = 43.67×10⁻³. Between two phases at equilibrium the difference of their 1000 ln β is the vibrational part of the fractionation, per thousand. In the heaviest elements the nucleus's size matters more.

| Element | Atoms | Nearest neighbour (Å) | K at 20 K (meV) | K at 300 K | K at 600 K | Force constant (N/m) | 1000 ln β at 300 K | At 600 K |
| --- | --- | --- | --- | --- | --- | --- | --- | --- |
| O | 1 | 1.205 | 33.320 | 57.968 | 90.947 | 413 | 43.67 | 15.24 |
| O | 1 | 1.205 | 35.245 | 58.402 | 91.182 | 420 | 44.66 | 15.50 |
| F | 2 | 1.953 | 27.435 | 47.278 | 82.122 | 141 | 16.44 | 4.42 |
| F | 2 | 1.953 | 28.239 | 47.445 | 82.203 | 144 | 16.76 | 4.49 |
| F | 2 | 1.954 | 27.785 | 47.352 | 82.155 | 142 | 16.59 | 4.45 |
| F | 1 | 1.956 | 28.219 | 47.371 | 82.153 | 142 | 16.62 | 4.45 |
| F | 2 | 1.955 | 28.382 | 47.418 | 82.180 | 143 | 16.71 | 4.47 |
| F | 1 | 1.958 | 28.539 | 47.380 | 82.154 | 142 | 16.64 | 4.45 |
| F | 1 | 1.955 | 27.790 | 47.293 | 82.121 | 141 | 16.47 | 4.42 |
| F | 1 | 1.956 | 28.251 | 47.459 | 82.205 | 144 | 16.79 | 4.50 |
| Mn | 1 | 2.118 | 18.796 | 42.162 | 79.284 | 152 | 2.34 | 0.60 |
| Mn | 1 | 2.110 | 19.221 | 42.327 | 79.371 | 159 | 2.45 | 0.63 |
| Sn | 1 | 1.954 | 21.744 | 44.679 | 80.699 | 606 | 1.91 | 0.51 |
| Sn | 1 | 1.953 | 21.802 | 44.704 | 80.713 | 609 | 1.91 | 0.51 |

## Limits

As a test, six supercells were drawn from the harmonic phonons' own distribution of displacements, with zero-point motion. This is the rms force that the harmonic constants miss in them, as a share of the whole, at the first of 100, 300 and 600 K where it passes 40%. The test's supercell is smaller than the phonons', and has harmonic constants of its own. A large share need not shift an element's mean frequency much.

| T (K) | All atoms of S3 | O | F | Mn | Sn |
| --- | --- | --- | --- | --- | --- |
| 100 | 48% | 64% | 19% | 24% | 21% |

The motion is harmonic, so the peaks are symmetric. These values have no error bar of their own. For these phonons DFT's structure of S3 was relaxed afresh in the learned potential, which changed it by 1.4% in volume and up to 0.35 Å in an atom's place. The phonons are those of the result, which can differ from the search's structure too. The potential has no spins, so magnetic order, its heat capacity and its coupling to the lattice are left out. In S3 48% of the rms force at 100 K isn't harmonic, so its values at that temperature and above are rough. No separate long-range electric term is added to the phonons, so the splitting of longitudinal from transverse optical modes is missing at Γ and rough near it.
